# Growing a film: the amorphous limit and substrates: K5Mn5Se3Br9, polymorph F1

The nominal charges in K5Mn5Se3Br9 are K +1, Mn +2, Se -2 and Br -1.

Five copies of S1, of 110 atoms each, were melted in the learned potential at 2000 K, which is superheated and no melting point, and held there for 8 ps. Each liquid was relaxed as it stood, and also cooled from 1500 to 400 K at 34.4 K/ps and then relaxed.

To melt it, the crystal was expanded and heated in steps. The slowest element's mean square displacement in each step, as the median of the five, and then in each held liquid over its second half:
```
1200 K  1.15 Å²
1600 K  3.28 Å²
2000 K  6.32 Å²
in the liquids: 9.4 7.7 7.5 13.8 9.2 Å²
```

Energies in meV/atom at 0 K. Strongest Bragg peak (S1 has 1.00; above 0.5 not counted as a glass). Share of the nominal anions bonded to another one.
```
melt  quench   E - E(S1)  V/V(S1)  Bragg peak  paired anions
   1  at once      +55.1     1.11        0.29           0.00
   2  at once      +80.3     1.12        0.18           0.00
   3  at once      +73.8     1.13        0.20           0.00
   4  at once      +64.6     1.12        0.21           0.00
   5  at once      +77.2     1.11        0.20           0.00
   1  cooled       +52.8     1.13        0.25           0.00
   2  cooled       +57.4     1.13        0.18           0.00
   3  cooled       +51.0     1.11        0.24           0.00
   4  cooled       +52.3     1.12        0.19           0.00
   5  cooled       +59.4     1.15        0.20           0.00
at once: 5 glasses, lowest +55.1, mean +70.2, standard deviation 10.3
cooled: 5 glasses, lowest +51.0, mean +54.6, standard deviation 3.6
```

The samples are small and were cooled in picoseconds, so a real amorphous film would lie lower, and the limit is an upper bound. The standard deviation is between melts, and leaves out the error of the potential. Only lattices were compared, with nothing calculated of the interface or of reactions at it. Matches in large cells often arise by chance.

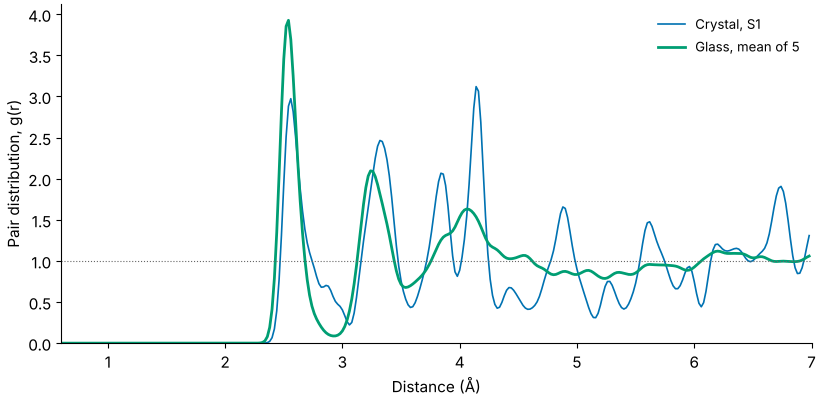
The pair distribution of all atoms in S1 and in the cooled glasses, broadened by 0.05 Å.

Each close polymorph's matches follow. Planes are indexed in the conventional cell on the first line, and a positive strain stretches the film.

```
F1: Cm, a b c 21.670 4.191 14.994, angles 90.0 106.7 90.0, from DFT, at this ordering's positions with shared sites taken as one
substrate  face        film plane  cells, film:substrate  area (Å²)  film's strains (%)
InP        (1 1 1)     (0 0 1)                       1:3       45.0  -0.19 -0.67
MgO        (1 1 0)     (1 0 0)                       1:5       62.0  -0.09 -1.28
substrates that match: 2 of 29
```

```
S21: P1, a b c 4.212 10.267 15.851, angles 77.5 89.7 80.2, from DFT
substrates that match: 0 of 29
```

```
F3: P1, a b c 8.264 12.346 13.579, angles 72.8 72.4 80.4, from DFT, at this ordering's positions with shared sites taken as one
substrate  face        film plane  cells, film:substrate  area (Å²)  film's strains (%)
AlN        (0 0 0 1)   (0 0 1)                      1:12      100.0  +0.96 -1.57
SiC        (0 0 0 1)   (0 0 1)                      1:12       98.2  +0.06 -2.44
MgO        (0 0 1)     (0 1 0)                      1:12      105.2  +1.32 -2.96
substrates that match: 3 of 29
```

```
S57: P1, a b c 4.205 10.136 15.977, angles 76.9 87.4 81.2, from DFT
substrate  face        film plane  cells, film:substrate  area (Å²)  film's strains (%)
MgO        (0 0 1)     (0 1 1)                       1:8       70.1  +1.97 -2.94
substrates that match: 1 of 29
```

```
S16: Cm, a b c 14.010 4.140 22.940, angles 90.0 106.5 90.0, from DFT
substrate  face        film plane  cells, film:substrate  area (Å²)  film's strains (%)
InP        (1 1 1)     (0 0 1)                       2:4       60.0  +2.92 +0.53
MgO        (1 1 0)     (1 0 -1)                      1:8       99.2  +1.94 +1.12
substrates that match: 2 of 29
```

```
F2: P1, a b c 4.155 11.164 14.753, angles 77.8 89.5 79.5, from DFT, at this ordering's positions with shared sites taken as one
substrate  face        film plane  cells, film:substrate  area (Å²)  film's strains (%)
InP        (1 1 1)     (0 0 1)                       1:3       45.0  +0.20 -1.49
MgO        (1 1 0)     (0 1 0)                       1:5       62.0  +1.01 +0.10
substrates that match: 2 of 29
```

```
S80: Cm, a b c 20.118 4.187 17.379, angles 90.0 115.3 90.0, from DFT
substrate  face        film plane  cells, film:substrate  area (Å²)  film's strains (%)
InP        (1 1 0)     (1 0 0)                       1:3       73.5  +1.61 -0.58
MgO        (1 1 0)     (1 0 0)                       1:6       74.4  +2.20 -0.01
substrates that match: 2 of 29
```

```
S12: Pm, a b c 12.310 4.015 12.594, angles 90.0 96.4 90.0, from DFT
substrate  face        film plane  cells, film:substrate  area (Å²)  film's strains (%)
Ge         (0 0 1)     (0 0 1)                       1:3       48.0  -0.42 -2.57
GaAs       (0 0 1)     (0 0 1)                       1:3       47.9  -0.50 -2.65
KTaO3      (0 0 1)     (0 0 1)                       1:3       47.6  -0.82 -2.96
SrTiO3     (1 1 0)     (1 0 -1)                      1:3       64.4  -0.37 -2.94
MgAl2O4    (0 0 1)     (0 0 1)                       2:3       97.5  +0.43 -1.74
NaCl       (0 0 1)     (2 0 -1)                      1:7      107.9  +2.65 -2.23
substrates that match: 7 of 29, the first 6 shown
```

```
S10: Cm, a b c 21.570 4.240 15.434, angles 90.0 111.4 90.0, from DFT
substrate  face        film plane  cells, film:substrate  area (Å²)  film's strains (%)
InP        (1 1 1)     (0 0 1)                       1:3       45.0  +0.27 -1.83
MgO        (0 0 1)     (0 0 1)                       1:5       43.8  -1.26 -2.95
BaF2       (1 1 1)     (1 0 0)                       1:4       65.8  +2.83 -2.14
Cu         (1 1 1)     (1 0 0)                      1:12       65.9  +2.85 -2.12
substrates that match: 4 of 29
```

```
S9: Cm, a b c 21.556 4.219 30.283, angles 90.0 107.8 90.0, from DFT
substrate  face        film plane  cells, film:substrate  area (Å²)  film's strains (%)
InP        (1 1 1)     (0 0 1)                       1:3       45.0  +0.34 -1.34
MgO        (0 0 1)     (0 0 1)                       1:5       43.8  -0.76 -2.89
substrates that match: 2 of 29
```

```
S14: Cm, a b c 24.663 4.182 13.061, angles 90.0 107.1 90.0, from DFT
substrate  face        film plane  cells, film:substrate  area (Å²)  film's strains (%)
MgO        (0 0 1)     (2 0 -1)                      1:7       61.3  +0.12 -2.98
InP        (1 1 1)     (4 0 -1)                      1:7      105.0  -0.46 -0.67
Al2O3      (1 1 -2 0)  (1 0 0)                       2:3      106.6  -0.76 -1.64
AlN        (0 0 0 1)   (0 0 1)                      2:12      100.0  -0.31 -2.78
substrates that match: 4 of 29
```

```
S8: Cm, a b c 21.521 4.201 15.906, angles 90.0 114.5 90.0, from DFT
substrate  face        film plane  cells, film:substrate  area (Å²)  film's strains (%)
InP        (1 1 1)     (0 0 1)                       1:3       45.0  +0.50 -0.92
MgO        (0 0 1)     (0 0 1)                       1:5       43.8  -0.35 -2.73
substrates that match: 2 of 29
```

```
S135: Cm, a b c 21.661 4.215 17.081, angles 90.0 119.5 90.0, from DFT
substrate  face        film plane  cells, film:substrate  area (Å²)  film's strains (%)
InP        (1 1 1)     (0 0 1)                       1:3       45.0  -0.15 -1.26
MgO        (0 0 1)     (1 0 0)                       1:8       70.1  -0.68 -1.96
substrates that match: 2 of 29
```

Those substrates' conventional cells, in Å, as relaxed in r²SCAN+rVV10:
```
InP      F-43m     5.887 5.887 5.887
MgO      Fm-3m     4.187 4.187 4.187
AlN      P6_3mc    3.101 3.101 4.969
SiC      P6_3mc    3.074 3.074 10.063
Ge       Fd-3m     5.654 5.654 5.654
GaAs     F-43m     5.649 5.649 5.649
KTaO3    Pm-3m     3.982 3.982 3.982
SrTiO3   Pm-3m     3.897 3.897 3.897
MgAl2O4  Fd-3m     8.064 8.064 8.064
NaCl     Fm-3m     5.551 5.551 5.551
BaF2     Fm-3m     6.166 6.166 6.166
Cu       Fm-3m     3.561 3.561 3.561
Al2O3    R-3c      4.750 4.750 12.962
```
